# Surface energies, cleavage and equilibrium shape: CoRe6Au, polymorph F1 (part 1 of 2)

CoRe6Au is treated as an alloy, with no charges.

## Set-up

The slabs are cut from F1-5, the ordering of polymorph F1 that stands for the most weight at 300 K, 52%. Miller indices refer to the conventional P-1 cell with a = 10.325, b = 10.329 and c = 10.924 Å, α = 105.3°, β = 105.2° and γ = 116.2°.

A face's energy γ is what it costs to make a unit of its area, found from a slab with two faces: γ = (E_slab − N e_crystal)/2A, where the slab has N atoms and A is the area of one side. It sets which faces a crystal shows, where it cleaves, and how much small particles or thin films pay for their surface.

The many faces and cuts are ranked first in PET-MAD, an open machine-learned potential trained on r²SCAN, with the D3 dispersion correction added. D3 alone treats Co as Cu and Re as Au. The faces tried are the lattice's densest planes and those whose planes of atoms lie furthest apart. Each is cut between every two planes of atoms, through a plane whose atoms can be shared between the two sides, and along the path that breaks the weakest bonds, which needn't be flat. Every slab has the crystal's own composition. The lowest cuts are relaxed with their middle held, first in their own symmetry and then after a random shake of 0.1 Å.

## The ranking in PET-MAD

| Face | Spacing of lattice planes (Å) | Widest empty space between planes of atoms (Å) | Faces of its kind, with their opposites |
| --- | --- | --- | --- |
| (001) | 9.47 | 1.56 | 2 |
| (1 −1 0) | 8.77 | 2.09 | 2 |
| (100) | 8.33 | 1.63 | 2 |
| (010) | 8.33 | 1.62 | 2 |
| (0 1 −1) | 8.32 | 1.70 | 2 |
| (1 0 −1) | 8.32 | 1.66 | 2 |
| (1 −1 1) | 6.44 | 0.98 | 2 |
| (−1 1 1) | 6.43 | 0.99 | 2 |
| (1 1 −1) | 5.46 | 1.26 | 2 |
| (101) | 5.22 | 0.60 | 2 |

For the cuts that were relaxed the program returned the following, with energies in J/m². Each relaxation has at most 90 steps, and a shake is kept only if it gains over 0.02 J/m² and 4%. A result is rejected if an atom moves over 3 Å, atoms come too close, the slab swells by 2.4 Å or its surface energy falls below −0.03 J/m², which may also drop a real reconstruction. Broken bonds are counted for one surface cell, whose area is given. A bond's cutoff is put in the widest gap among that pair's distances in the crystal, between 1.15 and 1.4 times the shortest, which gives 3.47 Å for Au–Re, 3.40 Å for Co–Re and 3.28 Å for Re–Re.

| Face | Atoms | Area (Å²) | Like sides | Broken bonds | Largest move (Å) | As cut | Relaxed | Shaken |
| --- | --- | --- | --- | --- | --- | --- | --- | --- |
| (001) | 64 | 95.7 | yes | 24 Au–Re, 8 Co–Re, 16 Re–Re | 0.28 | 3.094 | 2.954 | 2.954 |
| (1 −1 0) | 128 | 103.4 | yes | 24 Re–Re, 12 Au–Re, 12 Co–Re | 0.22 | 3.636 | 3.355 | 3.355 |
| (1 −1 0) | 128 | 103.4 | no | 12 Co–Re, 12 Au–Re, 24 Re–Re | 0.24 | 3.636 | 3.366 | 3.366 |
| (1 −1 0) | 128 | 103.4 | yes | 24 Re–Re, 12 Au–Re, 12 Co–Re | 0.23 | 3.626 | 3.377 | 3.377 |
| (001) | 64 | 95.7 | yes | 24 Co–Re, 16 Re–Re, 8 Au–Re | 0.23 | 3.658 | 3.439 | 3.439 |
| (0 1 −1) | 128 | 108.9 | yes | 22 Au–Re, 28 Re–Re, 6 Co–Re | 0.24 | 3.792 | 3.557 | 3.557 |
| (1 1 −1) | 128 | 166.0 | yes | 32 Re–Re, 32 Co–Re, 32 Au–Re | 0.26 | 3.939 | 3.665 | 3.664 |
| (1 1 −1) | 128 | 166.0 | yes | 32 Re–Re, 32 Au–Re, 32 Co–Re | 0.28 | 3.937 | 3.667 | 3.667 |
| (1 0 −1) | 128 | 109.0 | no | 15 Au–Re, 28 Re–Re, 13 Co–Re | 0.22 | 4.064 | 3.814 | 3.814 |
| (010) | 128 | 108.8 | no | 28 Re–Re, 14 Co–Re, 14 Au–Re | 0.25 | 4.119 | 3.835 | 3.835 |
| (100) | 128 | 108.8 | no | 28 Re–Re, 14 Au–Re, 14 Co–Re | 0.24 | 4.113 | 3.838 | 3.838 |
| (001) | 64 | 95.7 | no | 10 Co–Re, 34 Au–Re, 20 Re–Re | 0.61 | 4.146 | 3.845 | 3.845 |
| (010) | 128 | 108.8 | no | 28 Re–Re, 14 Au–Re, 14 Co–Re | 0.22 | 4.114 | 3.850 | 3.850 |
| (0 1 −1) | 128 | 108.9 | no | 14 Co–Re, 28 Re–Re, 14 Au–Re | 0.22 | 4.126 | 3.852 | 3.852 |
| (100) | 128 | 108.8 | yes | 14 Co–Re, 28 Re–Re, 14 Au–Re | 0.23 | 4.115 | 3.853 | 3.853 |
| (001) | 64 | 95.7 | no | 11 Co–Re, 20 Re–Re, 33 Au–Re | 0.59 | 4.177 | 3.874 | 3.874 |
| (1 0 −1) | 128 | 109.0 | no | 28 Re–Re, 15 Co–Re, 13 Au–Re | 0.26 | 4.161 | 3.885 | 3.885 |
| (−1 1 1) | 128 | 141.0 | yes | 40 Re–Re, 26 Au–Re, 14 Co–Re | 0.33 | 4.251 | 3.900 | 3.899 |
| (1 −1 1) | 128 | 140.8 | no | 40 Re–Re, 26 Au–Re, 14 Co–Re | 0.29 | 4.297 | 3.905 | 3.905 |
| (−1 1 1) | 128 | 141.0 | yes | 40 Re–Re, 18 Co–Re, 22 Au–Re | 0.24 | 4.303 | 3.921 | 3.921 |
| (1 −1 1) | 128 | 140.8 | yes | 40 Re–Re, 30 Au–Re, 10 Co–Re | 0.30 | 4.258 | 3.926 | 3.926 |
| (101) | 128 | 173.6 | no | 21 Co–Re, 39 Au–Re, 44 Re–Re | 0.33 | 4.216 | 3.940 | 3.940 |
| (1 −1 1) | 128 | 140.8 | no | 40 Re–Re, 12 Co–Re, 28 Au–Re | 0.49 | 4.339 | 3.959 | 3.959 |
| (101) | 128 | 173.6 | no | 44 Re–Re, 26 Co–Re, 40 Au–Re | 0.29 | 4.327 | 4.049 | 4.049 |
| (101) | 128 | 173.6 | yes | 52 Re–Re, 16 Au–Re, 36 Co–Re | 0.46 | 4.913 | 4.474 | 4.474 |
| (1 0 −1) | 128 | 109.0 | yes | 16 Au–Re, 36 Re–Re, 20 Co–Re | 0.36 | 5.102 | 4.487 | 4.487 |
| (010) | 128 | 108.8 | yes | 36 Re–Re, 18 Au–Re, 18 Co–Re | 0.36 | 5.076 | 4.505 | 4.504 |
| (1 −1 1) | 128 | 140.8 | yes | 40 Re–Re, 10 Au–Re, 30 Co–Re | 0.28 | 4.881 | 4.578 | 4.578 |

A face's best cut is its lowest, though a tie within 5% goes to one with like sides, and then to the one with fewest atoms. The whole ranking took 6 minutes on a machine with 16 CPU cores.

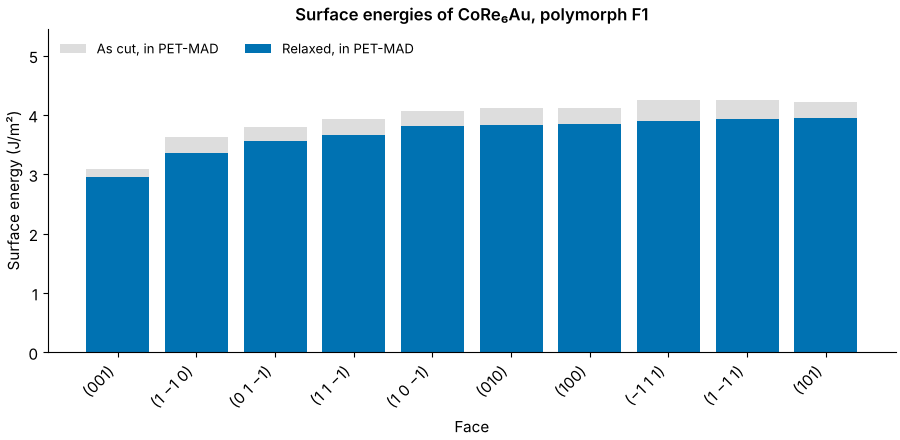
The energy of each face's best cut, before and after relaxing in PET-MAD.

## The equilibrium shape

By Wulff's construction, the shape of least surface energy for its volume has each face at a distance from the centre in proportion to its γ. A face whose plane lies outside the others' doesn't appear. Where a slab's sides differ, both get their mean energy.

| Face | γ (J/m²) | Share of the area |
| --- | --- | --- |
| (001) | 2.954 | 25% |
| (1 −1 0) | 3.355 | 19% |
| (0 1 −1) | 3.557 | 12% |
| (1 1 −1) | 3.665 | 9% |
| (1 0 −1) | 3.814 | 9% |
| (010) | 3.835 | 9% |
| (100) | 3.853 | 8% |
| (−1 1 1) | 3.900 | 4% |
| (1 −1 1) | 3.926 | 3% |
| (101) | 3.940 | 1% |

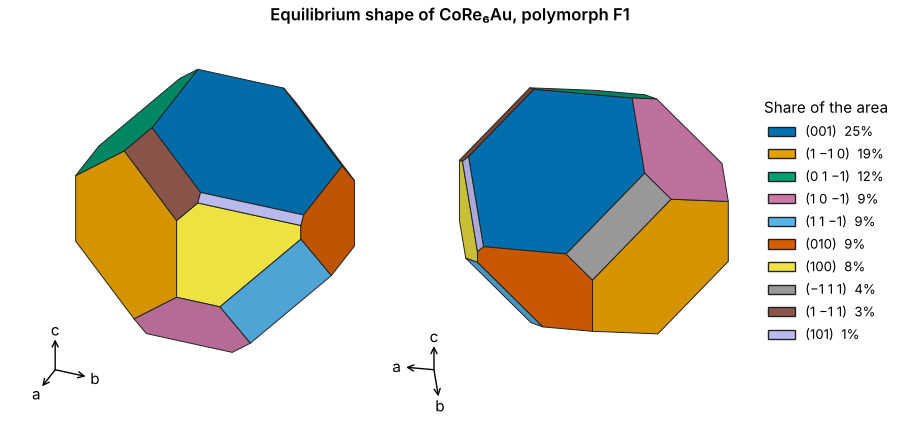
The equilibrium shape by Wulff's construction from PET-MAD's surface energies, seen from two directions. Faces that symmetry makes equal share a colour with their opposites, and the arrows are the cell's edges.

The mean over the area is Σ share × γ = 3.481 J/m², and the faces' spread about it is 10% of that. With the distances in units of γ, the shape has an area of 197.5 and a volume of 229.2, so its shape factor A/V^(2/3) is 5.27, against (36π)^(1/3) = 4.84 for a sphere. The crystal has 14.16 Å³ an atom, so a particle whose volume is that of a cube of side L has a surface energy per atom of 217.28 meV/Å² × 5.27 × 14.16 Å³/L, which is 325 meV for 5 nm, 81 meV for 20 nm and 16 meV for 100 nm.

## The slabs' thickness

Low cuts are relaxed again in PET-MAD, and then with more repeats and a deeper skin of free atoms. They aren't shaken, so they can lie above the ranking's values. It returned:

| Face | Atoms | Thickness (Å) | Energy (eV) | Crystal's energy per atom (eV) | γ (J/m²) |
| --- | --- | --- | --- | --- | --- |
| (001) | 64 | 7.91 | −673.0080 | −11.067312 | 2.9545 |
| (001) | 128 | 17.39 | −1381.4965 | −11.067312 | 2.9394 |
| (001) | 192 | 26.86 | −2089.8557 | −11.067312 | 2.9351 |

## Other orderings of this polymorph

Each of these is ranked in the same way, and the faces below are calculated in DFT. Its indices refer to its own conventional cell, so they needn't name the same plane.

### F1-1

It stands for 29% of the weight, and its Pmmn cell has a = 4.371, b = 5.461 and c = 9.505 Å, α = 90.0°, β = 90.0° and γ = 90.0°. In PET-MAD its faces have (001) 2.739, (011) 3.181, (100) 3.374, (012) 3.470, (010) 3.650, (101) 3.814, (104) 3.839, (122) 3.867, (111) 3.942, (102) 3.948, (112) 4.057 and (110) 4.268 J/m².

#### The (001) face of F1-1

The slab has 32 atoms in 2 repeats of the crystal, and as cut is 17.5 Å thick between its outermost atoms, with 14.5 Å of vacuum. Its surface cell is 4.371 by 5.461 Å at 90.0°, with an area of 23.87 Å², and its k-mesh is 11×9×1. The cut breaks 8 Au–Re bonds and 4 Re–Re bonds in each surface cell. A symmetry turns one side into the other, so the slab has no dipole. The 12 atoms nearest the middle are held.

The crystal itself is calculated first, in a cell with the same surface vectors and a 11×9×5 mesh, so that errors of the mesh cancel. VASP printed:

```
  FREE ENERGIE OF THE ION-ELECTRON SYSTEM (eV)
  ---------------------------------------------------
  free  energy   TOTEN  =      -772.00334640 eV

  energy  without entropy=     -771.97048734  energy(sigma->0) =     -771.98691687

 POSITION                                       TOTAL-FORCE (eV/Angst)
 -----------------------------------------------------------------------------------
      0.00000      0.00000      0.78401         0.000000     -0.000000      0.009818
      2.18565      2.73033      8.72077        -0.000000      0.000000     -0.009818
      0.00000      0.00000      5.66501         0.000000     -0.000000      0.023362
      2.18565      4.12381      6.44938         0.000000     -0.004152      0.000976
      2.18565      1.33685      6.44938         0.000000      0.004152      0.000976
      0.00000      1.39348      3.05541        -0.000000     -0.004152     -0.000976
      0.00000      4.06718      3.05541        -0.000000      0.004152     -0.000976
      2.18565      2.73033      3.83977        -0.000000      0.000000     -0.023362
      0.00000      2.73033      0.77854         0.000000      0.000000      0.025308
      2.18565      1.39323      1.52320        -0.000000      0.035065      0.007700
      2.18565      4.06743      1.52320        -0.000000     -0.035065      0.007700
      0.00000      4.12356      7.98158         0.000000      0.035065     -0.007700
      0.00000      1.33710      7.98158         0.000000     -0.035065     -0.007700
      2.18565      0.00000      8.72625         0.000000     -0.000000     -0.025308
      0.00000      2.73033      5.52256        -0.000000     -0.000000      0.002043
      2.18565      0.00000      3.98222         0.000000      0.000000     -0.002043
 -----------------------------------------------------------------------------------
    total drift:                                0.000000      0.000000      0.000000
```

Its 16 atoms have −771.9869 eV, or −48.24918 eV each, and its largest force is 0.036 eV/Å. Those leftover forces are taken off the slab's, and the work that they do is added back to its energy, so that only the face moves the atoms.

The slab's point 1:

```
       N       E                     dE             d eps       ncg     rms          rms(c)
DAV:   1    -0.153876253090E+04   -0.15388E+04   -0.19750E+01 28605   0.353E+01    0.106E+02
DAV:   2    -0.154545393117E+04   -0.66914E+01   -0.36663E+01 33465   0.960E+01    0.103E+02
DAV:   3    -0.154627140374E+04   -0.81747E+00   -0.67733E+01 34845   0.116E+02    0.105E+02
DAV:   4    -0.157704281009E+04   -0.30771E+02   -0.43098E+01 31230   0.388E+01    0.754E+01
DAV:   5    -0.156986307227E+04    0.71797E+01   -0.98578E+01 34095   0.858E+01    0.583E+01
DAV:   6    -0.153780777931E+04    0.32055E+02   -0.35546E+01 30210   0.150E+02    0.252E+01
DAV:   7    -0.153953954472E+04   -0.17318E+01   -0.32421E+01 35085   0.101E+02    0.382E+01
DAV:   8    -0.153713385561E+04    0.24057E+01   -0.62876E+00 35100   0.204E+01    0.194E+01
DAV:   9    -0.153668919139E+04    0.44466E+00   -0.20024E+00 34950   0.193E+01    0.127E+01
DAV:  10    -0.153612992985E+04    0.55926E+00   -0.79990E-01 33390   0.141E+01    0.671E+00
DAV:  11    -0.153609817162E+04    0.31758E-01   -0.48468E-01 32490   0.673E+00    0.465E+00
DAV:  12    -0.153604064797E+04    0.57524E-01   -0.12955E-01 34725   0.385E+00    0.309E+00
DAV:  13    -0.153600141374E+04    0.39234E-01   -0.68449E-02 35625   0.377E+00    0.145E+00
DAV:  14    -0.153599755115E+04    0.38626E-02   -0.30003E-02 34560   0.216E+00    0.926E-01
DAV:  15    -0.153599737794E+04    0.17321E-03   -0.64168E-03 33990   0.918E-01    0.527E-01
DAV:  16    -0.153599740624E+04   -0.28294E-04   -0.10762E-03 30315   0.319E-01    0.488E-01
DAV:  17    -0.153599778699E+04   -0.38075E-03   -0.24351E-03 31920   0.252E-01    0.292E-01
DAV:  18    -0.153599805346E+04   -0.26647E-03   -0.38045E-04 29805   0.158E-01    0.296E-01
DAV:  19    -0.153599770198E+04    0.35148E-03   -0.24932E-04 20235   0.274E-01    0.173E-01
DAV:  20    -0.153599774642E+04   -0.44444E-04   -0.30726E-04 25665   0.156E-01    0.866E-02
DAV:  21    -0.153599775587E+04   -0.94455E-05   -0.64818E-05 16830   0.617E-02
   1 F= -.15359978E+04 E0= -.15359592E+04  d E =-.771407E-01

  FREE ENERGIE OF THE ION-ELECTRON SYSTEM (eV)
  ---------------------------------------------------
  free  energy   TOTEN  =     -1535.99775587 eV

  energy  without entropy=    -1535.92061514  energy(sigma->0) =    -1535.95918550

 POSITION                                       TOTAL-FORCE (eV/Angst)
 -----------------------------------------------------------------------------------
      2.18565      2.73033     10.47335         0.000000     -0.000000      0.000286
      0.00000      0.00000     12.02395        -0.000000     -0.000000     -0.122351
      2.18565      2.73033     19.96527        -0.000000     -0.000000      0.122351
      0.00000      0.00000     21.51587        -0.000000     -0.000000     -0.000286
      0.00000      0.00000      7.47630        -0.000000     -0.000000      0.636905
      2.18565      4.14087      8.15905        -0.000000      0.319146     -0.191958
      2.18565      1.31979      8.15905        -0.000000     -0.319146     -0.191958
      0.00000      4.12397      9.72086        -0.000000      0.134306     -0.181136
      0.00000      1.33669      9.72086        -0.000000     -0.134306     -0.181136
      2.18565      0.00000     10.43883        -0.000000     -0.000000      0.021081
      0.00000      2.73033     12.02407        -0.000000     -0.000000      0.263131
      2.18565      1.39323     12.76542        -0.000000      0.038791     -0.068554
      2.18565      4.06743     12.76542         0.000000     -0.038791     -0.068554
      0.00000      1.39348     14.29763         0.000000     -0.049940     -0.069739
      0.00000      4.06718     14.29763         0.000000      0.049940     -0.069739
      2.18565      2.73033     15.08199         0.000000     -0.000000     -0.083998
      0.00000      0.00000     16.90723        -0.000000     -0.000000      0.083998
      2.18565      4.12381     17.69159        -0.000000     -0.049940      0.069739
      2.18565      1.33685     17.69159        -0.000000      0.049940      0.069739
      0.00000      4.12356     19.22380        -0.000000      0.038791      0.068554
      0.00000      1.33710     19.22380         0.000000     -0.038791      0.068554
      2.18565      0.00000     19.96515        -0.000000     -0.000000     -0.263131
      0.00000      2.73033     21.55039         0.000000     -0.000000     -0.021081
      2.18565      1.39364     22.26836         0.000000      0.134306      0.181136
      2.18565      4.06703     22.26836         0.000000     -0.134306      0.181136
      0.00000      1.41054     23.83018         0.000000      0.319146      0.191958
      0.00000      4.05012     23.83018         0.000000     -0.319146      0.191958
      2.18565      2.73033     24.51292         0.000000     -0.000000     -0.636905
      0.00000      2.73033      7.21873         0.000000     -0.000000      0.235691
      2.18565      0.00000     15.22444         0.000000     -0.000000      0.031012
      0.00000      2.73033     16.76478         0.000000     -0.000000     -0.031012
      2.18565      0.00000     24.77049         0.000000     -0.000000     -0.235691
 -----------------------------------------------------------------------------------
    total drift:                                0.000000     -0.000000      0.003094
```

The slab's point 2, which is its lowest:

```
       N       E                     dE             d eps       ncg     rms          rms(c)
DAV:   1    -0.153333398774E+04   -0.15333E+04   -0.13564E+02 28560   0.877E+01    0.738E+00
DAV:   2    -0.153597585849E+04   -0.26419E+01   -0.20299E+01 35730   0.160E+01    0.272E+00
DAV:   3    -0.153605850598E+04   -0.82647E-01   -0.77056E-01 35550   0.762E+00    0.222E+00
DAV:   4    -0.153604968871E+04    0.88173E-02   -0.13449E-01 35235   0.596E+00    0.202E+00
DAV:   5    -0.153604990102E+04   -0.21231E-03   -0.22514E-02 35640   0.796E-01    0.150E+00
DAV:   6    -0.153604943019E+04    0.47083E-03   -0.16292E-02 32595   0.169E+00    0.120E+00
DAV:   7    -0.153605476819E+04   -0.53380E-02   -0.20291E-02 33720   0.254E+00    0.133E+00
DAV:   8    -0.153605250111E+04    0.22671E-02   -0.87731E-03 35655   0.176E+00    0.889E-01
DAV:   9    -0.153605219478E+04    0.30632E-03   -0.20480E-03 33030   0.225E-01    0.686E-01
DAV:  10    -0.153605185351E+04    0.34127E-03   -0.13768E-03 34440   0.270E-01    0.601E-01
DAV:  11    -0.153605196284E+04   -0.10933E-03   -0.46051E-04 34455   0.108E-01    0.471E-01
DAV:  12    -0.153605196447E+04   -0.16294E-05   -0.62310E-05 17460   0.391E-02
   1 F= -.15360520E+04 E0= -.15360166E+04  d E =-.707910E-01

  FREE ENERGIE OF THE ION-ELECTRON SYSTEM (eV)
  ---------------------------------------------------
  free  energy   TOTEN  =     -1536.05196447 eV

  energy  without entropy=    -1535.98117351  energy(sigma->0) =    -1536.01656899

 POSITION                                       TOTAL-FORCE (eV/Angst)
 -----------------------------------------------------------------------------------
      2.18565      2.73033     10.48085        -0.000000      0.000000     -0.013243
      0.00000      0.00000     12.01943         0.000000     -0.000000      0.046460
      2.18565      2.73033     19.96980        -0.000000      0.000000     -0.046460
      0.00000      0.00000     21.50837        -0.000000     -0.000000      0.013243
      0.00000      0.00000      7.51710        -0.000000      0.000000      0.003447
      2.18565      4.16112      8.16247         0.000000      0.020999     -0.061380
      2.18565      1.29954      8.16247         0.000000     -0.020999     -0.061380
      0.00000      4.12379      9.72986        -0.000000      0.101572     -0.017240
      0.00000      1.33687      9.72986         0.000000     -0.101572     -0.017240
      2.18565      0.00000     10.45015         0.000000     -0.000000     -0.038423
      0.00000      2.73033     12.04015         0.000000      0.000000     -0.017552
      2.18565      1.39323     12.76542         0.000000      0.036168      0.010307
      2.18565      4.06743     12.76542         0.000000     -0.036168      0.010307
      0.00000      1.39348     14.29763        -0.000000     -0.098107      0.008652
      0.00000      4.06718     14.29763        -0.000000      0.098107      0.008652
      2.18565      2.73033     15.08199         0.000000      0.000000     -0.058708
      0.00000      0.00000     16.90723         0.000000      0.000000      0.058708
      2.18565      4.12381     17.69159         0.000000     -0.098107     -0.008652
      2.18565      1.33685     17.69159         0.000000      0.098107     -0.008652
      0.00000      4.12356     19.22380         0.000000      0.036168     -0.010307
      0.00000      1.33710     19.22380        -0.000000     -0.036168     -0.010307
      2.18565      0.00000     19.94907        -0.000000     -0.000000      0.017552
      0.00000      2.73033     21.53907        -0.000000     -0.000000      0.038423
      2.18565      1.39346     22.25936        -0.000000      0.101572      0.017240
      2.18565      4.06720     22.25936         0.000000     -0.101572      0.017240
      0.00000      1.43079     23.82675        -0.000000      0.020999      0.061380
      0.00000      4.02987     23.82675         0.000000     -0.020999      0.061380
      2.18565      2.73033     24.47212         0.000000     -0.000000     -0.003447
      0.00000      2.73033      7.26994        -0.000000      0.000000      0.013176
      2.18565      0.00000     15.22444         0.000000     -0.000000      0.035308
      0.00000      2.73033     16.76478         0.000000     -0.000000     -0.035308
      2.18565      0.00000     24.71928        -0.000000     -0.000000     -0.013176
 -----------------------------------------------------------------------------------
    total drift:                                0.000000      0.000000      0.002629
```

The whole job in r²SCAN+rVV10, with the crystal's run, took 137 minutes on a machine with 60 CPU cores. For each point the relaxation's driver returned the following. Its force is the largest on a free atom, after the crystal's are taken off.

| Point | Energy (eV) | Work added back (eV) | Largest force (eV/Å) | Surface energy (J/m²) | Expected further fall (J/m²) | Electronic cycles |
| --- | --- | --- | --- | --- | --- | --- |
| 1 | −1535.9592 | 0.0039 | 0.614 | 2.6911 | 0.0172 | 21 |
| 2 | −1536.0166 | 0.0053 | 0.067 | 2.6723 | 0.0008 | 12 |

At the lowest point, γ = (E_slab + W − N e_crystal)/2A = (−1536.0166 + (0.0053) − 32 × (−48.24918))/(2 × 23.87) = 0.16679 eV/Å², or 2.672 J/m². PET-MAD gave 2.739. The largest force on a held atom is 0.10 eV/Å. The relaxation ends here, since a further step is expected to gain under 0.004 J/m².

To test the thickness, the same cut is relaxed in PET-MAD with more repeats and a deeper skin of free atoms, in the cut's own symmetry. It returned:

| Atoms | Thickness (Å) | Energy (eV) | Crystal's energy per atom (eV) | γ (J/m²) |
| --- | --- | --- | --- | --- |
| 32 | 17.47 | −346.1110 | −11.071016 | 2.7390 |
| 48 | 26.97 | −523.2740 | −11.071016 | 2.7300 |
| 64 | 36.48 | −700.4212 | −11.071016 | 2.7264 |

To test the mesh, the first point is run again on 15×12×1, with the crystal on 15×12×7. The crystal's energy and then the slab's:

```
  FREE ENERGIE OF THE ION-ELECTRON SYSTEM (eV)
  ---------------------------------------------------
  free  energy   TOTEN  =      -772.01347750 eV

  energy  without entropy=     -771.98608667  energy(sigma->0) =     -771.99978209

  FREE ENERGIE OF THE ION-ELECTRON SYSTEM (eV)
  ---------------------------------------------------
  free  energy   TOTEN  =     -1535.99952822 eV

  energy  without entropy=    -1535.91981095  energy(sigma->0) =    -1535.95966959
```

With 0.0044 eV of work added back, they give 2.6997 J/m² against 2.6911, a change of +0.0086.

Once relaxed it has Au and Re outermost. The atom that moved most is Re 28, by 0.11 Å. The atoms are numbered in the order of VASP's output. In the table x and y lie in the face and z is the height above the slab's middle, all in Å. The move is from the atom's place in the crystal, and a positive outward move is away from the middle. Neighbours are counted out to the bonds' cutoffs.

| Atom | x | y | z | Move | Outward | Neighbours in the crystal, as cut and relaxed |
| --- | --- | --- | --- | --- | --- | --- |
| Co 1 | 2.186 | 2.730 | −5.514 | 0.023 | −0.023 | 12, 12, 12 |
| Co 2 | 0.000 | 0.000 | −3.975 | 0.007 | +0.007 | 12, 12, 12 |
| Co 3 | 2.186 | 2.730 | 3.975 | 0.007 | +0.007 | 12, 12, 12 |
| Co 4 | 0.000 | 0.000 | 5.514 | 0.023 | −0.023 | 12, 12, 12 |
| Re 5 | 0.000 | 0.000 | −8.478 | 0.115 | −0.115 | 12, 8, 8 |
| Re 6 | 2.186 | 4.161 | −7.832 | 0.045 | +0.024 | 12, 10, 10 |
| Re 7 | 2.186 | 1.300 | −7.832 | 0.045 | +0.024 | 12, 10, 10 |
| Re 8 | 0.000 | 4.124 | −6.265 | 0.011 | −0.011 | 12, 12, 12 |
| Re 9 | 0.000 | 1.337 | −6.265 | 0.011 | −0.011 | 12, 12, 12 |
| Re 10 | 2.186 | 0.000 | −5.544 | 0.014 | +0.014 | 12, 12, 12 |
| Re 11 | 0.000 | 2.730 | −3.954 | 0.019 | −0.019 | 12, 12, 12 |
| Re 12 | 2.186 | 1.393 | −3.229 | held |  | 12, 12, 12 |
| Re 13 | 2.186 | 4.067 | −3.229 | held |  | 12, 12, 12 |
| Re 14 | 0.000 | 1.393 | −1.697 | held |  | 12, 12, 12 |
| Re 15 | 0.000 | 4.067 | −1.697 | held |  | 12, 12, 12 |
| Re 16 | 2.186 | 2.730 | −0.913 | held |  | 12, 12, 12 |
| Re 17 | 0.000 | 0.000 | 0.913 | held |  | 12, 12, 12 |
| Re 18 | 2.186 | 4.124 | 1.697 | held |  | 12, 12, 12 |
| Re 19 | 2.186 | 1.337 | 1.697 | held |  | 12, 12, 12 |
| Re 20 | 0.000 | 4.124 | 3.229 | held |  | 12, 12, 12 |
| Re 21 | 0.000 | 1.337 | 3.229 | held |  | 12, 12, 12 |
| Re 22 | 2.186 | 0.000 | 3.954 | 0.019 | −0.019 | 12, 12, 12 |
| Re 23 | 0.000 | 2.730 | 5.544 | 0.014 | +0.014 | 12, 12, 12 |
| Re 24 | 2.186 | 1.393 | 6.265 | 0.011 | −0.011 | 12, 12, 12 |
| Re 25 | 2.186 | 4.067 | 6.265 | 0.011 | −0.011 | 12, 12, 12 |
| Re 26 | 0.000 | 1.431 | 7.832 | 0.045 | +0.024 | 12, 10, 10 |
| Re 27 | 0.000 | 4.030 | 7.832 | 0.045 | +0.024 | 12, 10, 10 |
| Re 28 | 2.186 | 2.730 | 8.478 | 0.115 | −0.115 | 12, 8, 8 |
| Au 29 | 0.000 | 2.730 | −8.725 | 0.010 | −0.010 | 12, 8, 8 |
| Au 30 | 2.186 | 0.000 | −0.770 | held |  | 12, 12, 12 |
| Au 31 | 0.000 | 2.730 | 0.770 | held |  | 12, 12, 12 |
| Au 32 | 2.186 | 0.000 | 8.725 | 0.010 | −0.010 | 12, 8, 8 |

These are the cut slab's bonds that have an atom within 2 Å of the outermost ones, with the same pairs of atoms after relaxing.

| Bond | Count | Mean and range as cut (Å) | Relaxed (Å) |
| --- | --- | --- | --- |
| Au–Re | 16 | 2.766 (2.73 to 2.83) | 2.772 (2.74 to 2.83) |
| Co–Re | 4 | 2.665 (2.66) | 2.724 (2.72) |
| Re–Re | 28 | 2.678 (2.64 to 2.79) | 2.653 (2.59 to 2.86) |

#### The (011) face of F1-1

The slab has 48 atoms in 3 repeats of the crystal, and as cut is 12.6 Å thick between its outermost atoms, with 14.5 Å of vacuum. Its surface cell is 4.371 by 10.962 Å at 90.0°, with an area of 47.92 Å², and its k-mesh is 8×3×1. The cut breaks 8 Re–Re bonds, 8 Co–Re bonds and 8 Au–Re bonds in each surface cell. For speed the projectors are applied in real space, here and in the crystal's run. A symmetry turns one side into the other, so the slab has no dipole. The 16 atoms nearest the middle are held.

The crystal itself is calculated first, in a cell with the same surface vectors and a 8×3×7 mesh, so that errors of the mesh cancel. VASP printed:

```
  FREE ENERGIE OF THE ION-ELECTRON SYSTEM (eV)
  ---------------------------------------------------
  free  energy   TOTEN  =      -772.02187908 eV

  energy  without entropy=     -771.99620988  energy(sigma->0) =     -772.00904448

 POSITION                                       TOTAL-FORCE (eV/Angst)
 -----------------------------------------------------------------------------------
      0.00000     13.00220      3.94171         0.000000     -0.011078      0.006365
      2.18565      2.03994      0.79316        -0.000000      0.011078     -0.006365
      0.00000      6.04968      1.63835        -0.000000     -0.004673      0.002685
      2.18565      4.70361      0.86991        -0.000000     -0.003106      0.010314
      2.18565      6.03553      3.18825         0.000000     -0.010475     -0.002512
      0.00000      9.00660      1.54662        -0.000000      0.010475      0.002512
      0.00000     10.33853      3.86496         0.000000      0.003106     -0.010314
      2.18565      8.99245      3.09652         0.000000      0.004673     -0.002685
      0.00000     11.64681      1.57155         0.000000     -0.013615      0.007822
      2.18565     10.33504      0.78313         0.000000      0.022896      0.014537
      2.18565     11.66721      3.10189         0.000000     -0.001026     -0.027102
      0.00000      3.37493      1.63298        -0.000000      0.001026      0.027102
      0.00000      4.70709      3.95174        -0.000000     -0.022896     -0.014537
      2.18565      3.39532      3.16332         0.000000      0.013615     -0.007822
      0.00000      7.53333      3.93482        -0.000000     -0.014121      0.008113
      2.18565      7.50881      0.80005        -0.000000      0.014121     -0.008113
 -----------------------------------------------------------------------------------
    total drift:                                0.000000      0.002466      0.002550
```

Its 16 atoms have −772.0090 eV, or −48.25057 eV each, and its largest force is 0.027 eV/Å. Those leftover forces are taken off the slab's, and the work that they do is added back to its energy, so that only the face moves the atoms.

The slab's point 1:

```
       N       E                     dE             d eps       ncg     rms          rms(c)
DAV:   1    -0.229839351246E+04   -0.22984E+04   -0.23341E+01 14850   0.236E+01    0.140E+02
DAV:   2    -0.230005640996E+04   -0.16629E+01   -0.72124E+00 16305   0.488E+01    0.114E+02
DAV:   3    -0.237030710519E+04   -0.70251E+02   -0.28727E+02 16515   0.242E+02    0.134E+02
DAV:   4    -0.236273894834E+04    0.75682E+01   -0.53296E+01 16950   0.513E+01    0.781E+01
DAV:   5    -0.231941324299E+04    0.43326E+02   -0.26015E+01 16440   0.122E+02    0.569E+01
DAV:   6    -0.230094369875E+04    0.18470E+02   -0.10207E+02 16620   0.197E+02    0.441E+01
DAV:   7    -0.230202032263E+04   -0.10766E+01   -0.27629E+01 17310   0.303E+01    0.391E+01
DAV:   8    -0.229828343968E+04    0.37369E+01   -0.77889E+00 17130   0.266E+01    0.163E+01
DAV:   9    -0.229977736772E+04   -0.14939E+01   -0.50584E+00 16500   0.314E+01    0.274E+01
DAV:  10    -0.230292571116E+04   -0.31483E+01   -0.85674E+00 16665   0.430E+01    0.400E+01
DAV:  11    -0.229751207328E+04    0.54136E+01   -0.88598E+00 16650   0.300E+01    0.965E+00
DAV:  12    -0.229770120215E+04   -0.18913E+00   -0.20435E+00 16725   0.143E+01    0.407E+00
DAV:  13    -0.229780421684E+04   -0.10301E+00   -0.50424E-01 16695   0.106E+01    0.459E+00
DAV:  14    -0.229774337332E+04    0.60844E-01   -0.10253E-01 17115   0.192E+00    0.420E+00
DAV:  15    -0.229775005268E+04   -0.66794E-02   -0.44033E-02 17355   0.110E+00    0.362E+00
DAV:  16    -0.229768348002E+04    0.66573E-01   -0.11393E-01 16770   0.426E+00    0.753E-01
DAV:  17    -0.229769076349E+04   -0.72835E-02   -0.42934E-02 17400   0.137E+00    0.851E-01
DAV:  18    -0.229769131291E+04   -0.54942E-03   -0.12391E-02 16035   0.113E+00    0.620E-01
DAV:  19    -0.229769151891E+04   -0.20600E-03   -0.79301E-03 17340   0.590E-01    0.324E-01
DAV:  20    -0.229769157805E+04   -0.59133E-04   -0.36550E-03 12960   0.595E-01    0.288E-01
DAV:  21    -0.229769168485E+04   -0.10680E-03   -0.13551E-03 12615   0.154E-01    0.212E-01
DAV:  22    -0.229769180599E+04   -0.12114E-03   -0.63988E-04  9750   0.130E-01    0.933E-02
DAV:  23    -0.229769187055E+04   -0.64556E-04   -0.39626E-04  9150   0.107E-01    0.129E-01
DAV:  24    -0.229769187141E+04   -0.85963E-06   -0.26007E-04  9630   0.163E-01    0.327E-02
DAV:  25    -0.229769188024E+04   -0.88254E-05   -0.10635E-04  7320   0.546E-02
   1 F= -.22976919E+04 E0= -.22976241E+04  d E =-.135660E+00

  FREE ENERGIE OF THE ION-ELECTRON SYSTEM (eV)
  ---------------------------------------------------
  free  energy   TOTEN  =     -2297.69188024 eV

  energy  without entropy=    -2297.55622011  energy(sigma->0) =    -2297.62405018

 POSITION                                       TOTAL-FORCE (eV/Angst)
 -----------------------------------------------------------------------------------
      2.18565      2.04488      7.52205         0.000000     -0.028906     -0.128006
      0.00000      2.02642     10.42716        -0.000000      0.097103      0.221689
      2.18565      4.76020     12.00490        -0.000000      0.118414     -0.133625
      0.00000      4.76072     15.15345         0.000000     -0.118414      0.133625
      2.18565      7.49450     16.73119         0.000000     -0.097103     -0.221689
      0.00000      7.47604     19.63630        -0.000000      0.028906      0.128006
      2.18565     10.33726      7.37941        -0.000000      0.001751      0.232980
      2.18565      4.69781      7.41186        -0.000000      0.049441      0.342429
      0.00000      9.03087      8.01274         0.000000      0.256053     -0.522028
      0.00000      0.68683      8.08525        -0.000000      0.273869     -0.218072
      0.00000      3.38754      8.10087         0.000000     -0.155193      0.176980
      0.00000      5.99629      8.03415         0.000000     -0.407717     -0.099340
      2.18565      8.97847      9.53629         0.000000      0.166771     -0.000001
      2.18565      0.69462      9.60686        -0.000000     -0.297526     -0.096216
      2.18565      3.39670      9.65518         0.000000      0.395545     -0.043674
      2.18565      6.01786      9.62823        -0.000000     -0.175492     -0.208299
      0.00000     10.31653     10.32414        -0.000000     -0.067803     -0.091916
      0.00000      4.71041     10.40080        -0.000000      0.046678     -0.155170
      2.18565      2.09357     11.99487        -0.000000     -0.050701      0.405385
      2.18565      7.42387     12.08165        -0.000000     -0.009247      0.261246
      0.00000      0.76513     12.75836        -0.000000      0.117430      0.182734
      0.00000      3.40534     12.78329         0.000000      0.104913     -0.003573
      0.00000      6.09519     12.84472         0.000000      0.012855      0.033585
      0.00000      8.76994     12.85009         0.000000     -0.117061     -0.024712
      2.18565      0.75098     14.30826        -0.000000      0.117061      0.024712
      2.18565      3.42573     14.31363        -0.000000     -0.012855     -0.033585
      2.18565      6.11559     14.37506        -0.000000     -0.104913      0.003573
      2.18565      8.75579     14.39999        -0.000000     -0.117430     -0.182734
      0.00000      2.09705     15.07670         0.000000      0.009247     -0.261246
      0.00000      7.42736     15.16348         0.000000      0.050701     -0.405385
      2.18565      4.81052     16.75755         0.000000     -0.046678      0.155170
      2.18565     10.16613     16.83421         0.000000      0.067803      0.091916
      0.00000      3.50306     17.53012         0.000000      0.175492      0.208299
      0.00000      6.12423     17.50317         0.000000     -0.395545      0.043674
      0.00000      8.82630     17.55149        -0.000000      0.297526      0.096216
      0.00000      0.54245     17.62206        -0.000000     -0.166771      0.000001
      2.18565      3.52463     19.12420        -0.000000      0.407717      0.099340
      2.18565      6.13338     19.05748        -0.000000      0.155193     -0.176980
      2.18565      8.83409     19.07310         0.000000     -0.273869      0.218072
      2.18565      0.49005     19.14561        -0.000000     -0.256053      0.522028
      0.00000      4.82311     19.74649         0.000000     -0.049441     -0.342429
      0.00000     10.14540     19.77894         0.000000     -0.001751     -0.232980
      2.18565      7.50207      7.17195        -0.000000     -0.017635      0.284913
      0.00000      7.51737     10.39259         0.000000     -0.005087      0.108571
      2.18565     10.22907     12.01179         0.000000     -0.174181     -0.091996
      0.00000     10.25359     15.14656        -0.000000      0.174181      0.091996
      2.18565      2.00355     16.76576        -0.000000      0.005087     -0.108571
      0.00000      2.01885     19.98640         0.000000      0.017635     -0.284913
 -----------------------------------------------------------------------------------
    total drift:                                0.000000      0.000085      0.000005
```

The slab's point 2, which is its lowest:

```
       N       E                     dE             d eps       ncg     rms          rms(c)
DAV:   1    -0.228848652603E+04   -0.22885E+04   -0.42636E+02 14295   0.163E+02    0.127E+01
DAV:   2    -0.229738324938E+04   -0.88967E+01   -0.70312E+01 17355   0.310E+01    0.634E+00
DAV:   3    -0.229782195199E+04   -0.43870E+00   -0.42864E+00 17400   0.193E+01    0.580E+00
DAV:   4    -0.229775784647E+04    0.64106E-01   -0.79035E-01 17400   0.131E+01    0.307E+00
DAV:   5    -0.229777045493E+04   -0.12608E-01   -0.20206E-01 17355   0.366E+00    0.258E+00
DAV:   6    -0.229778022080E+04   -0.97659E-02   -0.92036E-02 17400   0.348E+00    0.247E+00
DAV:   7    -0.229778107284E+04   -0.85204E-03   -0.62793E-02 16740   0.306E+00    0.140E+00
DAV:   8    -0.229778849125E+04   -0.74184E-02   -0.52835E-02 17295   0.314E+00    0.125E+00
DAV:   9    -0.229778503036E+04    0.34609E-02   -0.18598E-02 17400   0.174E+00    0.680E-01
DAV:  10    -0.229778540271E+04   -0.37234E-03   -0.68537E-03 17055   0.623E-01    0.585E-01
DAV:  11    -0.229778521999E+04    0.18272E-03   -0.68128E-03 17400   0.504E-01    0.279E-01
DAV:  12    -0.229778546787E+04   -0.24788E-03   -0.28769E-03 17265   0.270E-01    0.161E-01
DAV:  13    -0.229778540146E+04    0.66413E-04   -0.12478E-03 16440   0.227E-01    0.918E-02
DAV:  14    -0.229778546247E+04   -0.61011E-04   -0.60203E-04 11835   0.101E-01    0.687E-02
DAV:  15    -0.229778548659E+04   -0.24118E-04   -0.27504E-04  8685   0.898E-02    0.373E-02
DAV:  16    -0.229778549815E+04   -0.11560E-04   -0.17871E-04  8010   0.735E-02    0.192E-02
DAV:  17    -0.229778550869E+04   -0.10547E-04   -0.10344E-04  7635   0.695E-02
   1 F= -.22977855E+04 E0= -.22977193E+04  d E =-.132516E+00
```

Further known sources of error: the slab's atoms that were held still.
